# Powder patterns and thermal motion: Cs7K6Rb7Tl7N9, polymorph S159

DFT here is VASP in r²SCAN+rVV10.

The nominal charges in Cs7K6Rb7Tl7N9 are Cs +1, K +1, Rb +1, Tl +1 and N -3.

The phonons here are calculated in the learned interatomic potential that was used for the structure search.

A powder pattern is how a laboratory would recognise the phase. The lines' places follow from the cell by Bragg's law, λ = 2d sin θ, and their strengths from the structure factor F = Σ f·exp(−2π² g·U·g)·exp(2πi g·r), summed over the atoms. Here g is the reciprocal vector of length 1/d, r an atom's place, U its tensor of mean square displacements, and f its scattering strength. For X-rays f starts at the atomic number and falls with sin θ/λ, and for neutrons it's a fixed length, which doesn't grow with the atomic number. Both come from standard tables for neutral, natural atoms. The wavelength is set to λ = 1.5406 Å (copper Kα₁) throughout.

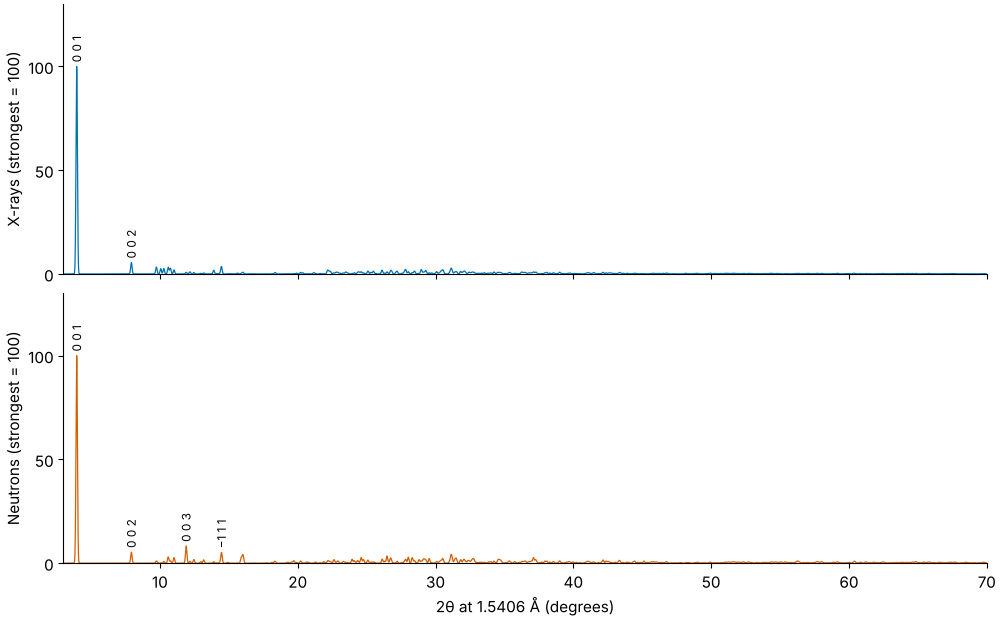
The calculated powder pattern of S159, for X-rays (top) and neutrons (bottom). Lines are given a full width of 0.12°, and some strong peaks are labelled, in the conventional cell of S159, by the reflection that adds the most at their top.

## Polymorph S159

DFT's static cell, in P1, has a = 8.674, b = 8.940 and c = 22.017 Å, with α = 94.6°, β = 93.9° and γ = 90.9°. The thermal strain comes from the learned potential's phonons in twelve strained cells. To first order it is the elastic compliance times Σ E·γ/V, where E is a mode's energy with its zero-point part, γ its Grüneisen tensor and V the volume. At 300 K that gives 1.45%, 1.64% and 1.57% along a, b and c. The cell then has a = 8.800, b = 9.087 and c = 22.361 Å, with α = 93.6°, β = 93.2° and γ = 90.7°, which is 5.0% larger in volume. The fractional coordinates are left as DFT's.

### Thermal motion

An atom of mass m has U = Σ E·e·e*/(m·ω²), averaged over the mesh's wave vectors and summed over the branches, where E is a mode's energy with its zero-point part and e the atom's part of its eigenvector. These come from the learned potential's harmonic phonons, on a mesh of 10×10×4. A finite mesh misses a little of the longest waves' motion. At 300 K the distinct sites have the following, in Å², with B = 8π²U for the mean.

| Element and Wyckoff letter | x | y | z | Least U | Middle | Greatest | Mean U | B |
| --- | --- | --- | --- | --- | --- | --- | --- | --- |
| N a | 0.2136 | 0.9446 | 0.2560 | 0.0422 | 0.0537 | 0.0748 | 0.0569 | 4.49 |
| N a | 0.7343 | 0.9467 | 0.2535 | 0.0417 | 0.0444 | 0.0535 | 0.0466 | 3.68 |
| N a | 0.6592 | 0.3168 | 0.2158 | 0.0383 | 0.0591 | 0.0634 | 0.0536 | 4.23 |
| N a | 0.3054 | 0.9686 | 0.2215 | 0.0401 | 0.0488 | 0.0646 | 0.0511 | 4.04 |
| N a | 0.8737 | 0.6036 | 0.2705 | 0.0384 | 0.0561 | 0.0584 | 0.0510 | 4.02 |
| N a | 0.9155 | 0.6376 | 0.2252 | 0.0382 | 0.0470 | 0.0612 | 0.0488 | 3.85 |
| N a | 0.8133 | 0.9224 | 0.2136 | 0.0388 | 0.0457 | 0.0540 | 0.0462 | 3.65 |
| N a | 0.5470 | 0.3731 | 0.3091 | 0.0398 | 0.0661 | 0.0970 | 0.0676 | 5.34 |
| N a | 0.6036 | 0.3429 | 0.2624 | 0.0340 | 0.0419 | 0.0523 | 0.0427 | 3.37 |
| K a | 0.4936 | 0.7108 | 0.7587 | 0.0525 | 0.0777 | 0.1095 | 0.0799 | 6.31 |
| K a | 0.2561 | 0.8929 | 0.9319 | 0.0312 | 0.0592 | 0.0629 | 0.0511 | 4.04 |
| K a | 0.9275 | 0.0372 | 0.7439 | 0.0477 | 0.0772 | 0.0888 | 0.0713 | 5.63 |
| K a | 0.3944 | 0.2119 | 0.7635 | 0.0517 | 0.0704 | 0.0974 | 0.0732 | 5.78 |
| K a | 0.3620 | 0.4947 | 0.3989 | 0.0499 | 0.0777 | 0.0953 | 0.0743 | 5.87 |
| K a | 0.7317 | 0.3000 | 0.9114 | 0.0380 | 0.0609 | 0.0990 | 0.0660 | 5.21 |
| Rb a | 0.1414 | 0.1589 | 0.5362 | 0.0841 | 0.0961 | 0.1130 | 0.0977 | 7.72 |
| Rb a | 0.1410 | 0.6723 | 0.5865 | 0.0800 | 0.1013 | 0.1027 | 0.0947 | 7.47 |
| Rb a | 0.6595 | 0.3808 | 0.6011 | 0.0852 | 0.1054 | 0.1148 | 0.1018 | 8.04 |
| Rb a | 0.6346 | 0.8745 | 0.5493 | 0.0823 | 0.1013 | 0.1113 | 0.0983 | 7.76 |
| Rb a | 0.8295 | 0.4718 | 0.3919 | 0.0582 | 0.0626 | 0.0804 | 0.0671 | 5.30 |
| Rb a | 0.9995 | 0.8858 | 0.3428 | 0.0480 | 0.0570 | 0.0782 | 0.0611 | 4.82 |
| Rb a | 0.0148 | 0.5425 | 0.7896 | 0.0408 | 0.0732 | 0.0783 | 0.0641 | 5.06 |
| Cs a | 0.0213 | 0.2408 | 0.2257 | 0.0407 | 0.0480 | 0.0826 | 0.0571 | 4.51 |
| Cs a | 0.7591 | 0.8208 | 0.9469 | 0.0484 | 0.0643 | 0.0659 | 0.0595 | 4.70 |
| Cs a | 0.7661 | 0.4463 | 0.0958 | 0.0359 | 0.0407 | 0.0541 | 0.0436 | 3.44 |
| Cs a | 0.5215 | 0.0487 | 0.1245 | 0.0349 | 0.0388 | 0.0872 | 0.0536 | 4.24 |
| Cs a | 0.0519 | 0.8222 | 0.1236 | 0.0407 | 0.0484 | 0.0648 | 0.0513 | 4.05 |
| Cs a | 0.5000 | 0.6630 | 0.2212 | 0.0342 | 0.0474 | 0.0557 | 0.0458 | 3.61 |
| Cs a | 0.5072 | 0.0399 | 0.3484 | 0.0466 | 0.0538 | 0.0643 | 0.0549 | 4.33 |
| Tl a | 0.4224 | 0.6339 | 0.0315 | 0.0285 | 0.0386 | 0.0566 | 0.0412 | 3.26 |
| Tl a | 0.1263 | 0.2310 | 0.8789 | 0.0301 | 0.0374 | 0.0550 | 0.0408 | 3.22 |
| Tl a | 0.0408 | 0.1766 | 0.0188 | 0.0283 | 0.0426 | 0.0503 | 0.0404 | 3.19 |
| Tl a | 0.3834 | 0.2776 | 0.9883 | 0.0256 | 0.0356 | 0.0404 | 0.0339 | 2.68 |
| Tl a | 0.3843 | 0.5160 | 0.8893 | 0.0304 | 0.0389 | 0.0477 | 0.0390 | 3.08 |
| Tl a | 0.0882 | 0.5163 | 0.9726 | 0.0264 | 0.0339 | 0.0380 | 0.0328 | 2.59 |
| Tl a | 0.2306 | 0.4197 | 0.1059 | 0.0301 | 0.0443 | 0.0607 | 0.0451 | 3.56 |

| T (K) | Mean U of N | Mean U of K | Mean U of Rb | Mean U of Cs | Mean U of Tl |
| --- | --- | --- | --- | --- | --- |
| 0 | 0.0078 | 0.0071 | 0.0056 | 0.0034 | 0.0021 |
| 100 | 0.0191 | 0.0240 | 0.0283 | 0.0177 | 0.0132 |
| 200 | 0.0351 | 0.0465 | 0.0558 | 0.0349 | 0.0261 |
| 300 | 0.0516 | 0.0693 | 0.0835 | 0.0523 | 0.0390 |
| 400 | 0.0683 | 0.0922 | 0.1113 | 0.0696 | 0.0520 |
| 600 | 0.1019 | 0.1381 | 0.1668 | 0.1044 | 0.0780 |
| 900 | 0.1525 | 0.2070 | 0.2502 | 0.1565 | 0.1169 |

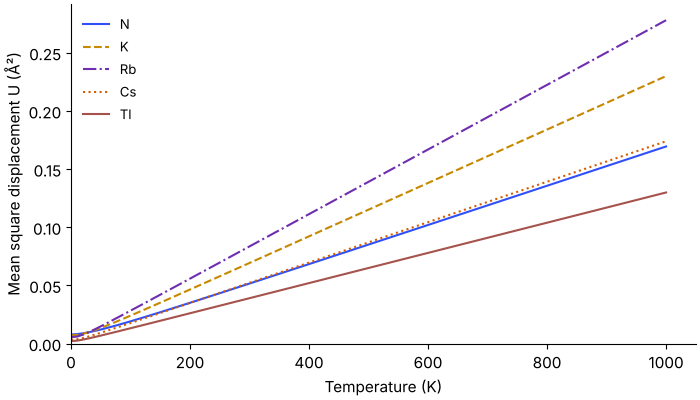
The harmonic mean square displacement along one direction in S159, averaged over directions and over each element's atoms. What remains at 0 K is zero-point motion.

### The strongest X-ray line, worked through

For 0 0 1, d = 22.2799 Å, so 2θ = 3.96° and sin θ/λ = 0.0224 per Å. Each element's sum is over its atoms in the calculated cell of 36, and holds their phases and thermal factors.

| Element | f (electrons) | Sum, real part | Imaginary part |
| --- | --- | --- | --- |
| N | 6.95 | 0.144 | 8.827 |
| K | 18.82 | 1.052 | −3.336 |
| Rb | 36.76 | −4.654 | −1.142 |
| Cs | 54.67 | 2.938 | 4.423 |
| Tl | 80.71 | 6.225 | −0.643 |

Adding f times each sum gives |F| = 533.3 electrons. The line's strength is |F|² times the number of equivalent reflections, 2, times the Lorentz and polarisation factor (1 + cos²2θ)/(sin²θ·cos θ) = 1670.2. Neutrons have the same form without the factor 1 + cos²2θ.

### Lines

From 2θ = 3.1° to 70°, 49 distinct reflections reach 1% of the strongest for X-rays or for neutrons. Reflections that overlap are listed apart.

| h k l | d (Å) | 2θ (°) | Equivalents | X-ray F (electrons) | X-ray strength (strongest = 100) | Neutron F (fm) | Neutron strength (strongest = 100) |
| --- | --- | --- | --- | --- | --- | --- | --- |
| 0 0 1 | 22.2799 | 3.96 | 2 | 533.3 | 100.0 | 91.3 | 100.0 |
| 0 0 2 | 11.1399 | 7.93 | 2 | 250.0 | 5.5 | 42.1 | 5.3 |
| 0 1 0 | 9.0674 | 9.75 | 2 | 240.3 | 3.3 | 23.1 | 1.1 |
| 1 0 0 | 8.7850 | 10.06 | 2 | 217.5 | 2.6 | 4.4 | 0.0 |
| 0 1 −1 | 8.5937 | 10.29 | 2 | 224.5 | 2.6 | 21.7 | 0.8 |
| 1 0 −1 | 8.3368 | 10.60 | 2 | 256.7 | 3.2 | 42.0 | 3.0 |
| 0 1 1 | 8.2161 | 10.76 | 2 | 241.8 | 2.8 | 26.4 | 1.1 |
| 1 0 1 | 8.0177 | 11.03 | 2 | 207.4 | 1.9 | 41.2 | 2.6 |
| 0 0 3 | 7.4266 | 11.91 | 2 | 141.7 | 0.8 | 78.4 | 8.2 |
| 0 1 −2 | 7.2648 | 12.17 | 2 | 166.7 | 1.0 | 26.3 | 0.9 |
| 1 0 −2 | 7.0982 | 12.46 | 2 | 136.0 | 0.7 | 37.7 | 1.7 |
| 1 0 2 | 6.7140 | 13.18 | 2 | 123.9 | 0.5 | 38.2 | 1.6 |
| 1 −1 0 | 6.3627 | 13.91 | 2 | 251.6 | 1.8 | 26.9 | 0.7 |
| 1 −1 1 | 6.1242 | 14.45 | 2 | 288.2 | 2.2 | 44.0 | 1.8 |
| −1 1 1 | 6.1121 | 14.48 | 2 | 247.6 | 1.6 | 62.3 | 3.5 |
| 0 0 4 | 5.5700 | 15.90 | 2 | 86.8 | 0.2 | 52.2 | 2.1 |
| 1 −1 2 | 5.5339 | 16.00 | 2 | 174.5 | 0.6 | 61.8 | 2.9 |
| −1 1 2 | 5.5162 | 16.05 | 2 | 114.9 | 0.3 | 38.0 | 1.1 |
| 0 2 −1 | 4.4996 | 19.71 | 2 | 109.7 | 0.2 | 48.5 | 1.2 |
| 2 1 0 | 3.9274 | 22.62 | 2 | 102.9 | 0.1 | 53.6 | 1.1 |
| 0 0 6 | 3.7133 | 23.95 | 2 | 158.3 | 0.2 | 70.0 | 1.7 |
| 2 0 3 | 3.6894 | 24.10 | 2 | 247.5 | 0.6 | 58.4 | 1.1 |
| 1 2 −3 | 3.6514 | 24.36 | 2 | 206.2 | 0.4 | 56.2 | 1.0 |
| 2 1 2 | 3.6155 | 24.60 | 2 | 332.9 | 1.0 | 89.4 | 2.6 |
| 2 1 −3 | 3.5910 | 24.77 | 2 | 245.0 | 0.5 | 73.0 | 1.7 |
| 1 1 5 | 3.4920 | 25.49 | 2 | 384.6 | 1.2 | 43.2 | 0.6 |
| 0 2 4 | 3.4104 | 26.11 | 2 | 369.7 | 1.0 | 28.4 | 0.2 |
| 1 2 3 | 3.4070 | 26.13 | 2 | 332.6 | 0.8 | 78.5 | 1.8 |
| 2 1 3 | 3.3638 | 26.48 | 2 | 329.1 | 0.8 | 100.9 | 2.9 |
| 2 1 −4 | 3.3362 | 26.70 | 2 | 249.4 | 0.5 | 66.8 | 1.2 |
| 1 −2 4 | 3.3288 | 26.76 | 2 | 416.5 | 1.3 | 77.3 | 1.6 |
| −2 1 4 | 3.2745 | 27.21 | 2 | 418.8 | 1.2 | 57.9 | 0.9 |
| 1 −1 6 | 3.2123 | 27.75 | 2 | 392.4 | 1.0 | 55.8 | 0.8 |
| 2 −1 4 | 3.2024 | 27.84 | 2 | 428.1 | 1.2 | 64.0 | 1.0 |
| 2 −2 0 | 3.1814 | 28.02 | 2 | 394.8 | 1.0 | 99.8 | 2.5 |
| 2 −2 1 | 3.1511 | 28.30 | 2 | 300.8 | 0.6 | 90.9 | 2.0 |
| 2 1 4 | 3.0967 | 28.81 | 2 | 208.3 | 0.3 | 82.6 | 1.6 |
| 1 1 6 | 3.0804 | 28.96 | 2 | 418.1 | 1.1 | 49.0 | 0.6 |
| 0 3 −1 | 3.0210 | 29.54 | 2 | 229.0 | 0.3 | 81.7 | 1.5 |
| 2 −2 3 | 2.9283 | 30.50 | 2 | 73.8 | 0.0 | 73.6 | 1.2 |
| 1 −3 0 | 2.8728 | 31.11 | 2 | 467.4 | 1.2 | 61.6 | 0.8 |
| 0 3 2 | 2.8707 | 31.13 | 2 | 392.0 | 0.8 | 102.4 | 2.2 |
| 0 3 −3 | 2.8646 | 31.20 | 2 | 284.0 | 0.4 | 81.1 | 1.4 |
| 2 1 5 | 2.8373 | 31.51 | 2 | 287.7 | 0.4 | 89.5 | 1.6 |
| 1 3 −2 | 2.8088 | 31.83 | 2 | 333.0 | 0.6 | 74.9 | 1.1 |
| 0 3 −4 | 2.7312 | 32.76 | 2 | 322.1 | 0.5 | 86.1 | 1.4 |
| 2 −2 5 | 2.5938 | 34.55 | 2 | 189.6 | 0.2 | 84.2 | 1.2 |
| 0 3 −5 | 2.5796 | 34.75 | 2 | 261.8 | 0.3 | 78.8 | 1.0 |
| 2 −2 6 | 2.4204 | 37.11 | 2 | 401.9 | 0.6 | 116.0 | 2.0 |

## Limits

As a test, six supercells were drawn from the harmonic phonons' own distribution of displacements, with zero-point motion. This is the rms force that the harmonic constants miss in them, as a share of the whole, at the first of 100, 300 and 600 K where it passes 40%. The test's supercell is smaller than the phonons', and has harmonic constants of its own. A large share need not shift an element's mean frequency much.

| T (K) | All atoms of S159 | N | K | Rb | Cs | Tl |
| --- | --- | --- | --- | --- | --- | --- |
| 300 | 76% | 77% | 40% | 64% | 56% | 38% |

Texture, absorption, anomalous scattering and diffuse scattering are left out. The peaks' angles have no error bar, since the learned potential's relaxed structure is too far from DFT's for their lines to be compared. For these phonons DFT's structure of S159 was relaxed afresh in the learned potential, which changed it by −2.9% in volume and up to 0.47 Å in an atom's place. Only the thermal motion and expansion come from the result, which can differ from the search's structure too. In S159 76% of the rms force at 300 K isn't harmonic, so its values at that temperature and above are rough. No separate long-range electric term is added to the phonons, so the splitting of longitudinal from transverse optical modes is missing at Γ and rough near it.




The expansion behind the warm cell proved to hang on the size of the strains used to find it, so that cell and its lines' angles
  are rough.

Further known sources of error: the mesh of k-points or wave vectors.